# The melt: density, structure, diffusion and viscosity: KEr3Te3Br18Cl4, polymorph F1

The nominal charges in KEr3Te3Br18Cl4 are K +1, Er +3, Te +4, Br -1 and Cl -1.

Classical molecular dynamics of the melt in a learned interatomic potential, with diffusion from mean squared displacements and viscosity from the Green–Kubo relation. A melt has no memory of a polymorph, so this holds for the composition. The box holds 348 atoms for 82 ps, so the melt cannot part into two liquids or lose a gas as a real one might, and diffusion in so small a box is somewhat too slow. The nuclei are classical, and the potential has no explicit electrons.

A box of 348 atoms was melted at 1394 K and drawn out into a cube. Copies were run at 1.05, 1.2 and 1.35 times 890 K, a working value that was set from the runs on polymorph F1 and is not a melting point. Each settled for 12 ps and was measured for 20 ps at zero pressure, and then ran for 50 ps at its mean volume with a weak thermostat. The time step was 3 fs.

A run is left out if it swelled to over 2.5 times the volume of the crystal at rest, as when something boils off, or if its volume drifted steadily by over 6% from the first three tenths of the measured stretch to the last three. So is any run hotter than one that swelled.

| T (K) | Volume over the crystal's | Drift (%) | Kept |
| --- | --- | --- | --- |
| 930 | 1.38 ± 0.03 | -2.4 | yes |
| 1070 | 1.58 ± 0.03 | 3.7 | yes |
| 1200 | 1.71 ± 0.10 | 13.8 | no |

At 1070 K the volume still changed by over 3%, so the values there are rough.

## Density and heat capacity

The enthalpy is measured from the crystal at rest, whose volume is 33.44 Å³ per atom. Errors are from five blocks, and are doubled, since a melt's blocks are correlated. The density is 1.66054 × 86.336/V, where 86.336 is the mean atomic mass.

| T set (K) | T found (K) | Enthalpy (meV/atom) | V (Å³/atom) | Density (g/cm³) |
| --- | --- | --- | --- | --- |
| 930 | 923 | 330.0 ± 8.5 | 46.23 ± 0.90 | 3.101 ± 0.060 |
| 1070 | 1070 | 395.7 ± 5.8 | 52.72 ± 1.02 | 2.719 ± 0.053 |

A melt that is still settling, or boiling, shows a drift. These are successive tenths of each measured stretch, as the enthalpy and V.

| Tenth | 930 K | 1070 K |
| --- | --- | --- |
| 1 | 349.2, 47.45 | 391.1, 49.70 |
| 2 | 335.2, 46.50 | 398.5, 52.10 |
| 3 | 335.7, 45.99 | 399.9, 52.19 |
| 4 | 335.2, 46.94 | 398.3, 52.75 |
| 5 | 334.2, 47.72 | 407.2, 53.74 |
| 6 | 326.7, 46.39 | 399.4, 53.58 |
| 7 | 317.6, 44.70 | 383.3, 53.54 |
| 8 | 317.4, 44.47 | 388.0, 53.80 |
| 9 | 318.9, 45.48 | 400.2, 52.24 |
| 10 | 330.1, 46.62 | 390.9, 53.59 |

A straight line's slope is Σ (T − T̄) y / Σ (T − T̄)², with the temperatures found, and its error is from the points' errors or their scatter, whichever is larger. With y = ln V the expansion is 9.66/10804 = 894 ± 187 × 10⁻⁶/K, and with y the enthalpy the heat capacity is 4824/10804 = 0.4465 meV/K per atom, or 5.18 ± 0.82 k.

## Structure

g(r) is the density of one element's atoms at a distance r from another's, over their mean density. It was gathered in steps of 0.05 Å, and is printed in steps of 0.1 Å from the first that isn't empty.

At 930 K:

| r (Å) | Cl–Cl | Cl–K | Cl–Br | Cl–Te | Cl–Er | K–K | K–Br | K–Te | K–Er | Br–Br | Br–Te | Br–Er | Te–Te | Te–Er | Er–Er |
| --- | --- | --- | --- | --- | --- | --- | --- | --- | --- | --- | --- | --- | --- | --- | --- |
| 2.15 | 0 | 0 | 0 | 0.10 | 0 | 0 | 0 | 0 | 0 | 0.03 | 0 | 0 | 0 | 0 | 0 |
| 2.25 | 0 | 0 | 0 | 0.94 | 0.34 | 0 | 0 | 0 | 0 | 0.23 | 0.20 | 0 | 0 | 0 | 0 |
| 2.35 | 0 | 0 | 0 | 1.69 | 3.23 | 0 | 0 | 0 | 0 | 0.20 | 3.49 | 0.02 | 0 | 0 | 0 |
| 2.45 | 0 | 0 | 0 | 1.18 | 11.49 | 0 | 0 | 0 | 0 | 0.04 | 9.80 | 0.40 | 0 | 0 | 0 |
| 2.55 | 0 | 0.05 | 0 | 0.59 | 17.94 | 0 | 0 | 0 | 0 | 0.01 | 8.32 | 2.53 | 0 | 0 | 0 |
| 2.65 | 0 | 0.29 | 0 | 0.42 | 17.97 | 0 | 0.03 | 0 | 0 | 0.01 | 4.11 | 5.52 | 0 | 0 | 0 |
| 2.75 | 0 | 1.41 | 0.01 | 0.44 | 12.21 | 0 | 0.14 | 0 | 0 | 0.02 | 2.24 | 6.83 | 0 | 0 | 0 |
| 2.85 | 0.13 | 2.46 | 0.02 | 0.70 | 7.25 | 0 | 0.51 | 0 | 0 | 0.04 | 1.57 | 5.68 | 0 | 0 | 0 |
| 2.95 | 0.35 | 3.30 | 0.10 | 0.80 | 3.40 | 0 | 1.22 | 0 | 0 | 0.08 | 1.35 | 3.73 | 0.04 | 0 | 0 |
| 3.05 | 1.16 | 4.22 | 0.19 | 0.90 | 1.55 | 0 | 1.58 | 0 | 0 | 0.15 | 1.18 | 2.01 | 0.15 | 0 | 0 |
| 3.15 | 1.93 | 3.69 | 0.51 | 0.78 | 0.78 | 0 | 2.17 | 0.02 | 0.02 | 0.31 | 0.99 | 1.11 | 0.06 | 0 | 0 |
| 3.25 | 3.29 | 3.20 | 0.88 | 0.69 | 0.45 | 0 | 2.24 | 0 | 0 | 0.63 | 0.88 | 0.59 | 0.12 | 0.04 | 0.01 |
| 3.35 | 4.78 | 3.00 | 1.37 | 0.58 | 0.28 | 0 | 2.27 | 0.10 | 0.02 | 1.08 | 0.72 | 0.32 | 0.15 | 0.01 | 0.04 |
| 3.45 | 5.26 | 2.46 | 1.75 | 0.54 | 0.23 | 0 | 2.02 | 0.06 | 0.02 | 1.62 | 0.64 | 0.20 | 0.20 | 0.03 | 0.10 |
| 3.55 | 5.08 | 2.06 | 1.97 | 0.44 | 0.14 | 0 | 1.96 | 0.09 | 0.06 | 2.04 | 0.51 | 0.16 | 0.11 | 0.04 | 0.64 |
| 3.65 | 4.56 | 1.63 | 2.03 | 0.34 | 0.19 | 0 | 1.48 | 0.09 | 0.26 | 2.30 | 0.51 | 0.11 | 0.19 | 0.11 | 1.39 |
| 3.75 | 4.41 | 1.56 | 1.98 | 0.44 | 0.17 | 0.20 | 1.44 | 0.25 | 0.35 | 2.29 | 0.46 | 0.12 | 0.19 | 0.17 | 2.34 |
| 3.85 | 3.91 | 1.36 | 1.83 | 0.36 | 0.18 | 0 | 1.29 | 0.14 | 0.42 | 2.19 | 0.45 | 0.09 | 0.17 | 0.25 | 3.17 |
| 3.95 | 3.46 | 1.22 | 1.55 | 0.40 | 0.21 | 0.09 | 1.17 | 0.18 | 0.79 | 1.95 | 0.45 | 0.15 | 0.20 | 0.42 | 3.45 |
| 4.05 | 2.98 | 1.22 | 1.49 | 0.34 | 0.26 | 0.26 | 0.99 | 0.34 | 1.39 | 1.70 | 0.42 | 0.16 | 0.37 | 0.44 | 4.66 |
| 4.15 | 2.21 | 0.92 | 1.32 | 0.40 | 0.31 | 0.57 | 0.92 | 0.57 | 1.65 | 1.52 | 0.42 | 0.19 | 0.45 | 0.66 | 4.27 |
| 4.25 | 2.10 | 1.16 | 1.13 | 0.45 | 0.35 | 0.47 | 0.90 | 0.64 | 1.90 | 1.32 | 0.46 | 0.25 | 0.42 | 0.83 | 4.38 |
| 4.35 | 1.50 | 0.79 | 1.01 | 0.39 | 0.48 | 0.67 | 0.87 | 0.66 | 2.43 | 1.19 | 0.49 | 0.29 | 0.40 | 0.86 | 3.59 |
| 4.45 | 1.32 | 0.84 | 0.85 | 0.56 | 0.55 | 0.35 | 0.78 | 0.94 | 2.39 | 1.02 | 0.49 | 0.39 | 0.51 | 0.83 | 2.63 |
| 4.55 | 1.13 | 0.84 | 0.77 | 0.52 | 0.60 | 0.88 | 0.80 | 0.93 | 2.88 | 0.97 | 0.54 | 0.45 | 0.53 | 0.78 | 2.05 |
| 4.65 | 0.98 | 0.82 | 0.72 | 0.56 | 0.85 | 1.55 | 0.79 | 0.98 | 2.81 | 0.84 | 0.61 | 0.53 | 0.58 | 0.72 | 1.58 |
| 4.75 | 0.98 | 0.85 | 0.66 | 0.58 | 0.85 | 1.05 | 0.74 | 1.29 | 2.89 | 0.82 | 0.66 | 0.59 | 0.74 | 0.80 | 1.37 |
| 4.85 | 0.92 | 0.86 | 0.65 | 0.61 | 1.01 | 1.19 | 0.78 | 1.24 | 2.99 | 0.75 | 0.69 | 0.70 | 0.67 | 0.86 | 1.30 |
| 4.95 | 1.29 | 0.89 | 0.64 | 0.77 | 1.10 | 1.26 | 0.73 | 1.33 | 2.74 | 0.75 | 0.76 | 0.77 | 0.84 | 0.85 | 1.35 |
| 5.05 | 1.64 | 0.84 | 0.74 | 0.83 | 1.29 | 1.26 | 0.73 | 1.15 | 2.76 | 0.76 | 0.81 | 0.86 | 0.88 | 0.76 | 1.09 |
| 5.15 | 1.68 | 0.76 | 0.81 | 0.79 | 1.28 | 1.05 | 0.79 | 1.17 | 2.40 | 0.77 | 0.92 | 0.87 | 1.01 | 0.90 | 0.89 |
| 5.25 | 1.63 | 0.90 | 0.86 | 0.85 | 1.32 | 0.97 | 0.79 | 1.22 | 2.63 | 0.85 | 0.91 | 0.94 | 0.93 | 0.84 | 0.92 |
| 5.35 | 1.46 | 0.81 | 0.89 | 0.94 | 1.38 | 1.27 | 0.80 | 1.23 | 2.65 | 0.95 | 1.05 | 1.01 | 1.02 | 0.98 | 0.75 |
| 5.45 | 1.12 | 0.85 | 0.87 | 0.99 | 1.40 | 1.41 | 0.85 | 1.31 | 2.42 | 0.96 | 1.08 | 1.08 | 0.88 | 0.84 | 0.64 |
| 5.55 | 0.84 | 1.05 | 0.84 | 1.04 | 1.52 | 1.18 | 0.89 | 1.21 | 2.11 | 0.98 | 1.11 | 1.15 | 0.98 | 0.75 | 0.43 |
| 5.65 | 0.77 | 1.04 | 0.75 | 1.04 | 1.49 | 1.23 | 0.89 | 1.17 | 2.16 | 0.92 | 1.17 | 1.19 | 1.00 | 0.73 | 0.37 |
| 5.75 | 0.70 | 1.07 | 0.74 | 1.07 | 1.69 | 1.40 | 0.93 | 1.15 | 1.93 | 0.89 | 1.20 | 1.22 | 0.96 | 0.79 | 0.38 |
| 5.85 | 0.73 | 1.16 | 0.74 | 1.01 | 1.79 | 1.23 | 0.90 | 1.26 | 1.62 | 0.84 | 1.19 | 1.32 | 0.98 | 0.75 | 0.32 |
| 5.95 | 0.77 | 1.28 | 0.78 | 1.05 | 1.71 | 1.39 | 0.99 | 1.17 | 1.70 | 0.83 | 1.21 | 1.28 | 1.05 | 0.76 | 0.29 |

At 1070 K:

| r (Å) | Cl–Cl | Cl–K | Cl–Br | Cl–Te | Cl–Er | K–K | K–Br | K–Te | K–Er | Br–Br | Br–Te | Br–Er | Te–Te | Te–Er | Er–Er |
| --- | --- | --- | --- | --- | --- | --- | --- | --- | --- | --- | --- | --- | --- | --- | --- |
| 2.05 | 0 | 0 | 0 | 0 | 0 | 0 | 0 | 0 | 0 | 0.01 | 0 | 0 | 0 | 0 | 0 |
| 2.15 | 0 | 0 | 0 | 0.13 | 0.03 | 0 | 0 | 0 | 0 | 0.07 | 0 | 0 | 0 | 0 | 0 |
| 2.25 | 0 | 0 | 0 | 0.99 | 0.52 | 0 | 0 | 0 | 0 | 0.35 | 0.30 | 0 | 0 | 0 | 0 |
| 2.35 | 0 | 0 | 0 | 1.53 | 4.26 | 0 | 0 | 0 | 0 | 0.31 | 4.27 | 0.05 | 0 | 0 | 0 |
| 2.45 | 0 | 0 | 0 | 1.04 | 13.11 | 0 | 0 | 0 | 0 | 0.08 | 10.04 | 0.85 | 0 | 0 | 0 |
| 2.55 | 0 | 0.12 | 0 | 0.64 | 20.76 | 0 | 0.01 | 0 | 0 | 0.02 | 9.44 | 3.33 | 0 | 0 | 0 |
| 2.65 | 0 | 0.60 | 0.01 | 0.44 | 19.90 | 0 | 0.04 | 0 | 0 | 0.01 | 4.89 | 6.41 | 0 | 0 | 0 |
| 2.75 | 0.07 | 1.63 | 0.01 | 0.66 | 13.46 | 0 | 0.26 | 0 | 0 | 0.03 | 2.69 | 6.91 | 0 | 0 | 0 |
| 2.85 | 0.17 | 3.09 | 0.05 | 0.71 | 8.38 | 0 | 0.52 | 0 | 0 | 0.04 | 1.61 | 5.58 | 0.04 | 0 | 0 |
| 2.95 | 0.49 | 4.81 | 0.10 | 0.71 | 3.78 | 0 | 1.37 | 0 | 0 | 0.08 | 1.22 | 3.57 | 0.06 | 0 | 0 |
| 3.05 | 1.14 | 3.80 | 0.24 | 0.73 | 2.19 | 0 | 1.81 | 0 | 0 | 0.16 | 1.02 | 2.12 | 0.10 | 0 | 0 |
| 3.15 | 2.46 | 4.10 | 0.52 | 0.73 | 1.24 | 0 | 2.18 | 0.03 | 0 | 0.34 | 0.86 | 1.10 | 0.20 | 0.01 | 0 |
| 3.25 | 3.30 | 3.87 | 1.03 | 0.62 | 0.73 | 0 | 2.25 | 0.05 | 0 | 0.67 | 0.78 | 0.64 | 0.12 | 0.01 | 0.02 |
| 3.35 | 4.49 | 3.17 | 1.46 | 0.51 | 0.42 | 0 | 2.21 | 0.02 | 0.02 | 1.09 | 0.64 | 0.40 | 0.17 | 0.05 | 0.06 |
| 3.45 | 4.55 | 2.44 | 1.90 | 0.45 | 0.34 | 0 | 2.18 | 0.07 | 0.07 | 1.61 | 0.63 | 0.27 | 0.18 | 0.07 | 0.22 |
| 3.55 | 5.15 | 2.80 | 2.09 | 0.41 | 0.29 | 0.12 | 1.79 | 0.06 | 0.04 | 1.99 | 0.48 | 0.20 | 0.21 | 0.05 | 0.90 |
| 3.65 | 4.74 | 1.98 | 2.11 | 0.37 | 0.29 | 0.24 | 1.54 | 0.04 | 0.20 | 2.20 | 0.53 | 0.18 | 0.15 | 0.07 | 1.73 |
| 3.75 | 4.09 | 1.89 | 2.15 | 0.38 | 0.21 | 0.23 | 1.38 | 0.13 | 0.47 | 2.25 | 0.51 | 0.15 | 0.38 | 0.21 | 2.52 |
| 3.85 | 3.77 | 1.68 | 2.02 | 0.36 | 0.21 | 0.11 | 1.16 | 0.16 | 0.63 | 2.07 | 0.44 | 0.17 | 0.30 | 0.31 | 3.06 |
| 3.95 | 3.06 | 1.42 | 1.85 | 0.36 | 0.30 | 0.10 | 1.11 | 0.26 | 0.82 | 1.87 | 0.51 | 0.18 | 0.27 | 0.37 | 3.86 |
| 4.05 | 2.81 | 1.23 | 1.68 | 0.35 | 0.34 | 0.20 | 0.95 | 0.31 | 1.23 | 1.67 | 0.46 | 0.19 | 0.25 | 0.55 | 4.39 |
| 4.15 | 2.40 | 1.31 | 1.37 | 0.44 | 0.35 | 0.46 | 0.90 | 0.39 | 1.78 | 1.51 | 0.49 | 0.22 | 0.43 | 0.66 | 4.31 |
| 4.25 | 1.83 | 1.18 | 1.25 | 0.33 | 0.46 | 0.53 | 0.87 | 0.62 | 2.45 | 1.34 | 0.53 | 0.29 | 0.54 | 0.81 | 4.31 |
| 4.35 | 1.63 | 0.95 | 1.15 | 0.35 | 0.54 | 1.01 | 0.86 | 0.53 | 2.54 | 1.17 | 0.50 | 0.34 | 0.38 | 0.76 | 3.70 |
| 4.45 | 1.44 | 0.99 | 1.03 | 0.46 | 0.61 | 0.65 | 0.78 | 0.69 | 3.14 | 1.02 | 0.57 | 0.40 | 0.50 | 0.86 | 3.14 |
| 4.55 | 1.15 | 1.09 | 0.91 | 0.44 | 0.73 | 0.92 | 0.78 | 0.81 | 3.42 | 0.99 | 0.61 | 0.45 | 0.56 | 0.74 | 2.16 |
| 4.65 | 1.27 | 1.04 | 0.82 | 0.43 | 0.77 | 1.11 | 0.88 | 0.75 | 3.21 | 0.90 | 0.59 | 0.50 | 0.66 | 0.76 | 1.89 |
| 4.75 | 1.09 | 0.97 | 0.75 | 0.53 | 0.82 | 1.20 | 0.82 | 0.79 | 3.10 | 0.84 | 0.65 | 0.63 | 0.57 | 0.71 | 1.61 |
| 4.85 | 1.09 | 1.02 | 0.74 | 0.61 | 1.05 | 1.63 | 0.79 | 0.82 | 3.24 | 0.80 | 0.72 | 0.68 | 0.72 | 0.66 | 1.58 |
| 4.95 | 1.34 | 1.08 | 0.75 | 0.71 | 1.14 | 1.76 | 0.76 | 1.14 | 2.81 | 0.79 | 0.75 | 0.73 | 0.59 | 0.74 | 1.49 |
| 5.05 | 1.38 | 1.03 | 0.74 | 0.67 | 1.13 | 1.13 | 0.79 | 1.36 | 3.15 | 0.81 | 0.82 | 0.83 | 0.82 | 0.78 | 1.25 |
| 5.15 | 1.50 | 1.15 | 0.89 | 0.69 | 1.40 | 1.87 | 0.74 | 0.94 | 3.01 | 0.85 | 0.84 | 0.91 | 0.94 | 0.87 | 1.12 |
| 5.25 | 1.52 | 1.18 | 0.95 | 0.77 | 1.44 | 1.85 | 0.81 | 0.89 | 2.86 | 0.88 | 0.98 | 0.97 | 0.99 | 0.84 | 1.04 |
| 5.35 | 1.26 | 1.22 | 0.96 | 0.76 | 1.56 | 1.56 | 0.80 | 1.13 | 2.67 | 0.94 | 0.95 | 1.02 | 0.98 | 0.87 | 0.99 |
| 5.45 | 1.13 | 1.23 | 0.95 | 0.83 | 1.68 | 1.66 | 0.79 | 0.97 | 2.60 | 0.95 | 1.07 | 1.10 | 0.99 | 0.80 | 0.79 |
| 5.55 | 0.95 | 1.48 | 0.87 | 0.80 | 1.68 | 1.40 | 0.86 | 1.10 | 2.47 | 0.94 | 1.06 | 1.16 | 1.03 | 0.77 | 0.56 |
| 5.65 | 0.88 | 1.57 | 0.84 | 0.89 | 1.85 | 1.75 | 0.86 | 1.01 | 2.31 | 0.93 | 1.13 | 1.28 | 0.98 | 0.67 | 0.59 |
| 5.75 | 0.82 | 1.63 | 0.78 | 0.96 | 1.80 | 1.50 | 0.94 | 0.93 | 2.19 | 0.90 | 1.09 | 1.29 | 0.99 | 0.77 | 0.47 |
| 5.85 | 0.83 | 1.55 | 0.74 | 0.94 | 1.73 | 1.31 | 0.99 | 1.11 | 2.12 | 0.86 | 1.16 | 1.30 | 1.03 | 0.67 | 0.46 |
| 5.95 | 0.74 | 1.63 | 0.78 | 1.00 | 1.90 | 1.67 | 1.02 | 1.04 | 1.94 | 0.85 | 1.16 | 1.35 | 1.03 | 0.64 | 0.51 |

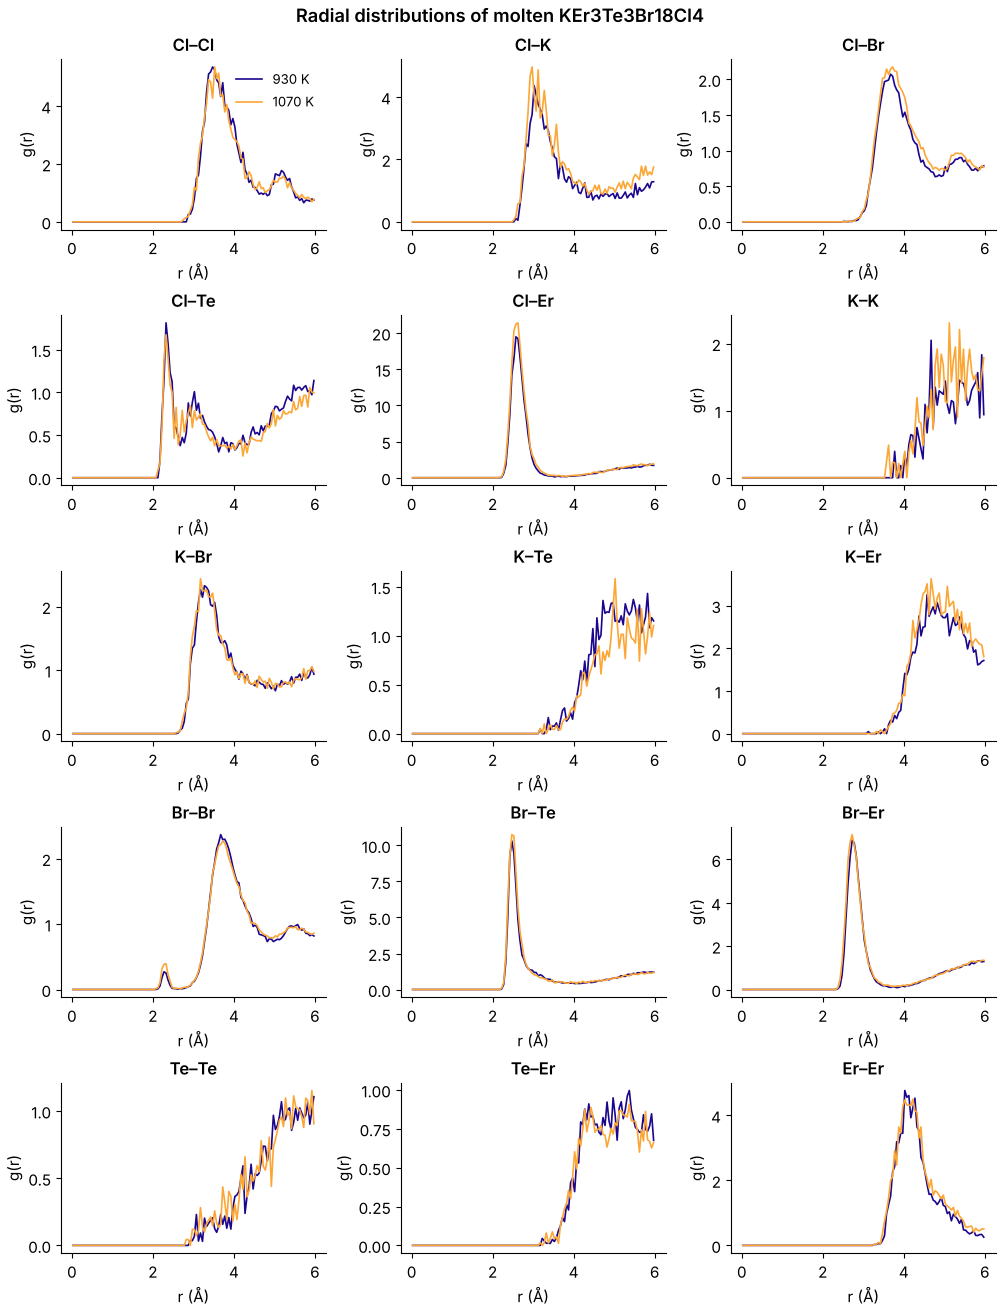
The radial distribution of each pair of elements in molten KEr3Te3Br18Cl4, at 930 and 1070 K.

The number of neighbours is the integral of 4πr²ρ g(r) out to the minimum after the first peak, on the finer steps. A peak under 0.8 doesn't count, and a pair is left out unless g(r), smoothed, then falls to under 1 and under 0.6 of the peak within the range gathered.

| T (K) | Pair | Peak (Å) | Height | Minimum (Å) | Of the second round the first | Of the first round the second |
| --- | --- | --- | --- | --- | --- | --- |
| 930 | Cl–Cl | 3.48 | 5.3 | 4.80 | 2.74 | 2.74 |
| 930 | Cl–K | 3.03 | 4.4 | 5.15 | 0.52 | 2.09 |
| 1070 | Cl–K | 2.98 | 5.0 | 4.75 | 0.46 | 1.83 |
| 930 | Cl–Br | 3.68 | 2.1 | 4.90 | 5.91 | 1.31 |
| 1070 | Cl–Br | 3.73 | 2.2 | 4.95 | 5.88 | 1.31 |
| 930 | Cl–Te | 2.33 | 1.8 | 2.75 | 0.08 | 0.11 |
| 1070 | Cl–Te | 2.33 | 1.7 | 3.95 | 0.25 | 0.33 |
| 930 | Cl–Er | 2.58 | 19.5 | 3.80 | 1.55 | 2.07 |
| 1070 | Cl–Er | 2.62 | 21.4 | 3.85 | 1.59 | 2.11 |
| 930 | K–Br | 3.28 | 2.3 | 5.05 | 6.80 | 0.38 |
| 1070 | K–Br | 3.18 | 2.4 | 5.10 | 6.18 | 0.34 |
| 930 | Br–Br | 3.68 | 2.4 | 5.00 | 6.94 | 6.94 |
| 1070 | Br–Br | 3.73 | 2.3 | 4.95 | 5.95 | 5.95 |
| 930 | Br–Te | 2.48 | 10.3 | 4.15 | 0.82 | 4.95 |
| 1070 | Br–Te | 2.48 | 10.8 | 3.90 | 0.72 | 4.33 |
| 930 | Br–Er | 2.73 | 6.9 | 3.85 | 0.66 | 3.98 |
| 1070 | Br–Er | 2.73 | 7.1 | 3.80 | 0.62 | 3.74 |
| 1070 | Er–Er | 4.23 | 4.5 | 5.85 | 2.30 | 2.30 |

The same integral, out to about a covalent bond's length, shows bonds between elements that were given negative nominal charges, which those charges don't allow for. The crystal's are counted for as many atoms. All runs began from one melt, so any beyond the crystal's may have formed while that was made.

| T (K) | Pair | Within (Å) | Bonds in the box |
| --- | --- | --- | --- |
| crystal at rest | Br–Br | 2.75 | 0.0 |
| 930 | Br–Br | 2.75 | 5.1 |
| 1070 | Br–Br | 2.75 | 7.3 |

## Diffusion

The mean squared displacement of Cl, in Å²:

| Time (ps) | 930 K | 1070 K |
| --- | --- | --- |
| 0.1 | 0.33 | 0.38 |
| 0.2 | 0.65 | 0.77 |
| 0.3 | 0.87 | 1.05 |
| 0.4 | 1.11 | 1.38 |
| 0.7 | 1.81 | 2.37 |
| 1.2 | 2.82 | 3.98 |
| 1.9 | 4.02 | 6.05 |
| 3.1 | 5.79 | 9.48 |
| 5.0 | 8.35 | 14.45 |
| 7.5 | 11.49 | 20.78 |
| 10.0 | 14.60 | 25.81 |
| 12.5 | 17.37 | 30.00 |
| 15.0 | 20.37 | 33.99 |
| 17.5 | 23.53 | 37.96 |
| 20.0 | 25.98 | 41.98 |

The mean squared displacement of K, in Å²:

| Time (ps) | 930 K | 1070 K |
| --- | --- | --- |
| 0.1 | 0.50 | 0.53 |
| 0.2 | 1.34 | 1.45 |
| 0.3 | 2.09 | 2.30 |
| 0.4 | 2.72 | 3.08 |
| 0.7 | 4.19 | 5.06 |
| 1.2 | 6.13 | 7.91 |
| 1.9 | 8.87 | 11.26 |
| 3.1 | 13.12 | 15.83 |
| 5.0 | 19.75 | 21.98 |
| 7.5 | 27.93 | 30.19 |
| 10.0 | 37.38 | 39.23 |
| 12.5 | 42.97 | 48.93 |
| 15.0 | 50.48 | 54.68 |
| 17.5 | 54.88 | 62.73 |
| 20.0 | 61.55 | 67.81 |

The mean squared displacement of Br, in Å²:

| Time (ps) | 930 K | 1070 K |
| --- | --- | --- |
| 0.1 | 0.21 | 0.25 |
| 0.2 | 0.59 | 0.70 |
| 0.3 | 0.97 | 1.21 |
| 0.4 | 1.37 | 1.77 |
| 0.7 | 2.56 | 3.59 |
| 1.2 | 4.33 | 6.57 |
| 1.9 | 6.37 | 10.37 |
| 3.1 | 9.21 | 16.17 |
| 5.0 | 12.93 | 24.76 |
| 7.5 | 17.40 | 35.48 |
| 10.0 | 21.61 | 45.39 |
| 12.5 | 25.54 | 55.20 |
| 15.0 | 29.79 | 64.95 |
| 17.5 | 34.63 | 74.25 |
| 20.0 | 38.81 | 83.33 |

The mean squared displacement of Te, in Å²:

| Time (ps) | 930 K | 1070 K |
| --- | --- | --- |
| 0.1 | 0.11 | 0.12 |
| 0.2 | 0.31 | 0.37 |
| 0.3 | 0.53 | 0.67 |
| 0.4 | 0.80 | 1.04 |
| 0.7 | 1.64 | 2.31 |
| 1.2 | 3.02 | 4.64 |
| 1.9 | 4.74 | 7.86 |
| 3.1 | 7.20 | 13.28 |
| 5.0 | 10.64 | 21.28 |
| 7.5 | 14.67 | 31.37 |
| 10.0 | 18.41 | 40.88 |
| 12.5 | 21.95 | 50.68 |
| 15.0 | 26.06 | 61.87 |
| 17.5 | 31.42 | 71.93 |
| 20.0 | 35.60 | 81.15 |

The mean squared displacement of Er, in Å²:

| Time (ps) | 930 K | 1070 K |
| --- | --- | --- |
| 0.1 | 0.10 | 0.11 |
| 0.2 | 0.24 | 0.28 |
| 0.3 | 0.39 | 0.47 |
| 0.4 | 0.52 | 0.64 |
| 0.7 | 0.91 | 1.21 |
| 1.2 | 1.52 | 2.21 |
| 1.9 | 2.24 | 3.60 |
| 3.1 | 3.27 | 6.01 |
| 5.0 | 4.71 | 9.59 |
| 7.5 | 6.59 | 14.29 |
| 10.0 | 8.43 | 18.10 |
| 12.5 | 10.09 | 21.52 |
| 15.0 | 12.23 | 24.37 |
| 17.5 | 14.51 | 27.48 |
| 20.0 | 16.30 | 31.09 |

D is a sixth of the slope between a tenth and four tenths of the run, with an error from resampling the atoms. The table has it in 10⁻⁵ cm²/s, which is a tenth of an Å²/ps.

| Element | 930 K | 1070 K |
| --- | --- | --- |
| Cl | 1.97 ± 0.23 | 2.97 ± 0.27 |
| K | 4.57 ± 0.95 | 5.18 ± 0.74 |
| Br | 2.86 ± 0.16 | 6.48 ± 0.40 |
| Te | 2.75 ± 0.33 | 6.69 ± 0.80 |
| Er | 1.29 ± 0.15 | 2.31 ± 0.28 |

No ionic conductivity is given for a run that isn't fluid, or in which 3% of the anions or more are bonded to one another.

## Viscosity

The viscosity is V/kT times the integral of a shear stress's correlation with itself. Five independent shear stresses were followed, each in two halves of the run, and the error is the standard error of those ten. The table has the integral in mPa s against its upper limit.

| Limit (ps) | 930 K | 1070 K |
| --- | --- | --- |
| 0.2 | 0.52 ± 0.03 | 0.41 ± 0.02 |
| 0.4 | 0.62 ± 0.05 | 0.46 ± 0.03 |
| 0.6 | 0.66 ± 0.06 | 0.45 ± 0.04 |
| 0.8 | 0.73 ± 0.08 | 0.50 ± 0.04 |
| 1.0 | 0.79 ± 0.09 | 0.51 ± 0.04 |
| 1.2 | 0.83 ± 0.11 | 0.54 ± 0.05 |
| 1.4 | 0.89 ± 0.13 | 0.56 ± 0.06 |
| 1.6 | 0.91 ± 0.16 | 0.57 ± 0.05 |
| 1.8 | 0.95 ± 0.17 | 0.56 ± 0.07 |
| 2.0 | 0.96 ± 0.20 | 0.60 ± 0.09 |
| 2.2 | 0.97 ± 0.21 | 0.63 ± 0.10 |
| 2.4 | 0.97 ± 0.23 | 0.65 ± 0.10 |
| 2.6 | 0.98 ± 0.25 | 0.68 ± 0.12 |
| 2.8 | 1.00 ± 0.27 | 0.70 ± 0.13 |
| 3.0 | 1.01 ± 0.27 | 0.70 ± 0.13 |
| 3.2 | 1.02 ± 0.28 | 0.72 ± 0.15 |
| 3.4 | 1.06 ± 0.30 | 0.74 ± 0.16 |
| 3.6 | 1.11 ± 0.30 | 0.74 ± 0.17 |
| 3.8 | 1.12 ± 0.30 | 0.74 ± 0.17 |
| 4.0 | 1.13 ± 0.31 | 0.75 ± 0.17 |

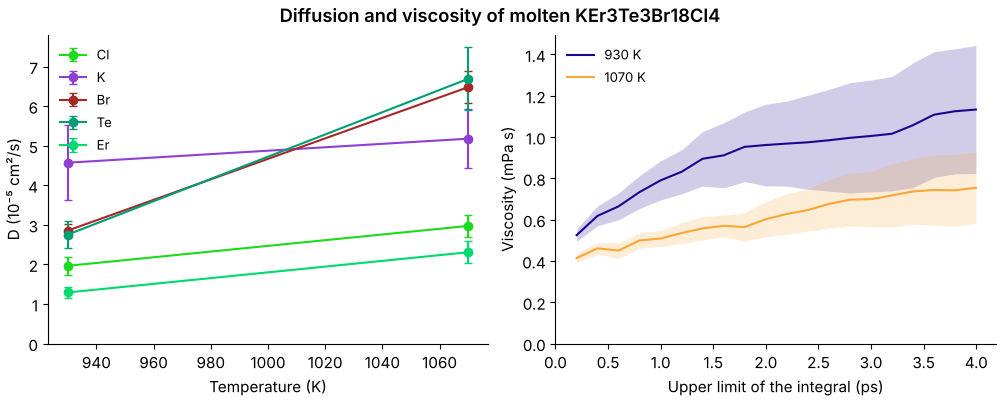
Each element's diffusion coefficient in molten KEr3Te3Br18Cl4 against temperature (left), and the Green–Kubo integral of its shear stress with its standard error (right). Its noise grows with the limit, so a viscosity is read from the first stretch that rises by under 15%, if there is one, and leaves out any later drift.

Noise grows with the limit, so the value taken is the mean over the first stretch, from 0.6, 1, 1.4 or 2 ps to twice that, in which the integral rises by under 15%. Half that stretch's change is added to its error in quadrature. Failing such a stretch the last is used, and gives only a lower limit if the rise is larger than the error. At 930 K it is 0.96 ± 0.21 mPa s, from 1.4 to 2.8 ps. At 1070 K it is 0.69 ± 0.16 mPa s, from 2 to 4 ps.

In the runs of the melt the potential warned, for 1% of the configurations, that its answers are less reliable.
